# Adsorption of small molecules: VCo5F20, polymorph S9

The nominal charges in VCo5F20 are V +5, Co +3 and F -1.

## Set-up

The slabs are cut from polymorph S9, as DFT relaxed it. Its indices are those of the surface energies.

The adsorption energy is E = E_both − E_slab − E_molecule, which is negative where the molecule binds. It bears on how the crystal takes to air, and on its use as a sensor or a catalyst.

The face is (001), on its best cut. It is the upper side of the (001) slab, whose other side differs and isn't searched. It is in a slab of 208 atoms whose surface cell is 9.68 by 10.58 Å at 89.5°, with one molecule in it. The sites are searched in PET-MAD, an open machine-learned potential trained on r²SCAN, with the D3 dispersion correction added. In each try the molecule is turned at random, lowered at a random place until it touches, and relaxed together with 0 of the slab's atoms. Those over 4 Å under the top are held. So are the magnetic atoms and their nearest neighbours, out to 1.15 times each one's shortest distance, where PET-OMat had relaxed them, since PET-MAD has no spin. Any binding to them is therefore unsure, in either direction. Water is also started split, as OH and H. A molecule counts as split if its own bonds have changed. After each try the molecule is taken away and the face relaxed again. If that lies over 0.05 eV under the clean face, the molecule has also set off a change of the face, and E_slab is the changed face's energy. A try doesn't count if it gains over 6 eV, if it only swaps an H with the slab, or if the molecule or a piece of it ends over 4.5 Å from the slab.

## The search

PET-MAD returned −1189.8017 eV for the clean slab, and the following for the molecules alone.

| Molecule | Energy (eV) | Bonds (Å) |
| --- | --- | --- |
| H₂O | −15.3019 | O–H 0.96, O–H 0.96 |
| CO₂ | −24.7570 | C–O 1.16, C–O 1.16 |
| CO | −16.0395 | O–C 1.13 |
| NH₃ | −20.7768 | N–H 1.01, N–H 1.01, N–H 1.01 |

### H₂O

The contacts are the shortest distance from each of the molecule's elements to the slab, and name the molecule's atom first. The height is its mean above the face's outermost atom.

| Started | Ended | Energy (eV) | E_slab (eV) | Adsorption energy (eV) | Its bonds (Å) | Closest contacts (Å) | Height (Å) | Face's largest move (Å) | Counts |
| --- | --- | --- | --- | --- | --- | --- | --- | --- | --- |
| whole | whole | −1207.4611 | −1189.8017 | −2.357 | O–H 0.98, O–H 0.98 | O–Co 1.90, H–F 1.91 | 0.00 | 0.00 | yes |
| whole | whole | −1207.4610 | −1189.8017 | −2.357 | O–H 0.98, O–H 0.98 | O–Co 1.90, H–F 1.91 | 0.00 | 0.00 | yes |
| whole | whole | −1207.4610 | −1189.8017 | −2.357 | O–H 0.98, O–H 0.98 | O–Co 1.90, H–F 1.91 | 0.00 | 0.00 | yes |
| split | whole | −1207.4609 | −1189.8017 | −2.357 | O–H 0.98, O–H 0.98 | O–Co 1.90, H–F 1.91 | 0.00 | 0.00 | yes |
| whole | whole | −1207.2632 | −1189.8017 | −2.160 | O–H 0.96, O–H 0.99 | H–F 1.81, O–Co 1.90 | 0.13 | 0.00 | yes |
| whole | whole | −1207.2631 | −1189.8017 | −2.160 | O–H 0.96, O–H 0.99 | H–F 1.81, O–Co 1.90 | 0.13 | 0.00 | yes |
| whole | whole | −1207.1805 | −1189.8017 | −2.077 | O–H 0.99, O–H 1.06 | H–F 1.53, O–Co 2.00 | 0.04 | 0.00 | yes, though still falling |
| whole | whole | −1205.6227 | −1189.8017 | −0.519 | O–H 0.96, O–H 0.96 | H–F 2.06, O–F 3.02 | 1.80 | 0.00 | yes |
| split | split | −1205.2628 | −1189.8017 | −0.159 | O–H 0.97 | H–F 0.94, O–Co 1.78 | 0.08 | 0.00 | yes |
| split | split | −1204.5095 | −1189.8017 | 0.594 | O–H 0.97 | H–F 0.96, O–Co 1.77 | −1.01 | 0.00 | yes |
| split | split | −1204.5006 | −1189.8017 | 0.603 | O–H 0.97 | H–F 0.96, O–Co 1.77 | −0.95 | 0.00 | yes |
| split | split | −1204.4797 | −1189.8017 | 0.624 | O–H 0.97 | H–F 0.96, O–Co 1.77 | −0.98 | 0.00 | yes |
| split | split | −1204.2770 | −1189.8017 | 0.827 | O–H 0.98 | H–F 0.97, O–Co 1.77 | −1.41 | 0.00 | yes |
| split | split | −1204.0077 | −1189.8017 | 1.096 | O–H 0.98 | H–F 0.96, O–Co 1.77 | −0.25 | 0.00 | yes |

### CO₂

| Started | Ended | Energy (eV) | E_slab (eV) | Adsorption energy (eV) | Its bonds (Å) | Closest contacts (Å) | Height (Å) | Face's largest move (Å) | Counts |
| --- | --- | --- | --- | --- | --- | --- | --- | --- | --- |
| whole | whole | −1215.7045 | −1189.8017 | −1.146 | C–O 1.14, C–O 1.18 | O–Co 1.97, C–F 2.55 | 0.85 | 0.00 | yes |
| whole | whole | −1215.7045 | −1189.8017 | −1.146 | C–O 1.14, C–O 1.18 | O–Co 1.97, C–F 2.54 | 0.86 | 0.00 | yes |
| whole | whole | −1215.7044 | −1189.8017 | −1.146 | C–O 1.14, C–O 1.18 | O–Co 1.97, C–F 2.55 | 0.86 | 0.00 | yes |
| whole | whole | −1215.6994 | −1189.8017 | −1.141 | C–O 1.14, C–O 1.18 | O–Co 1.97, C–F 2.49 | 0.83 | 0.00 | yes |
| whole | whole | −1215.6994 | −1189.8017 | −1.141 | C–O 1.14, C–O 1.18 | O–Co 1.97, C–F 2.49 | 0.84 | 0.00 | yes |
| whole | whole | −1215.6992 | −1189.8017 | −1.141 | C–O 1.14, C–O 1.18 | O–Co 1.96, C–F 2.50 | 0.84 | 0.00 | yes |
| whole | whole | −1215.5442 | −1189.8017 | −0.985 | C–O 1.15, C–O 1.17 | O–Co 1.99, C–F 2.55 | 0.94 | 0.00 | yes |

### CO

| Started | Ended | Energy (eV) | E_slab (eV) | Adsorption energy (eV) | Its bonds (Å) | Closest contacts (Å) | Height (Å) | Face's largest move (Å) | Counts |
| --- | --- | --- | --- | --- | --- | --- | --- | --- | --- |
| whole | whole | −1207.4554 | −1189.8017 | −1.614 | O–C 1.11 | C–Co 1.89, O–F 2.94 | 0.44 | 0.00 | yes |
| whole | whole | −1207.4553 | −1189.8017 | −1.614 | O–C 1.11 | C–Co 1.89, O–F 2.95 | 0.44 | 0.00 | yes |
| whole | whole | −1206.4390 | −1189.8017 | −0.598 | O–C 1.13 | O–Co 1.97, C–F 2.83 | 0.44 | 0.00 | yes |
| whole | whole | −1206.4390 | −1189.8017 | −0.598 | O–C 1.13 | O–Co 1.97, C–F 2.82 | 0.44 | 0.00 | yes |
| whole | whole | −1206.4389 | −1189.8017 | −0.598 | O–C 1.13 | O–Co 1.97, C–F 2.84 | 0.44 | 0.00 | yes |
| whole | whole | −1206.0812 | −1189.8017 | −0.240 | O–C 1.12 | C–F 2.93, O–F 3.09 | 2.52 | 0.00 | yes |
| whole | whole | −1206.0081 | −1189.8017 | −0.167 | O–C 1.13 | C–F 3.20, O–F 3.76 | 2.65 | 0.00 | yes, though still falling |

### NH₃

| Started | Ended | Energy (eV) | E_slab (eV) | Adsorption energy (eV) | Its bonds (Å) | Closest contacts (Å) | Height (Å) | Face's largest move (Å) | Counts |
| --- | --- | --- | --- | --- | --- | --- | --- | --- | --- |
| whole | whole | −1213.7323 | −1189.8017 | −3.154 | N–H 1.01, N–H 1.02, N–H 1.02 | H–F 1.86, N–Co 1.92 | 0.15 | 0.00 | yes |
| whole | whole | −1213.7323 | −1189.8017 | −3.154 | N–H 1.01, N–H 1.02, N–H 1.02 | H–F 1.86, N–Co 1.92 | 0.16 | 0.00 | yes |
| whole | whole | −1213.7323 | −1189.8017 | −3.154 | N–H 1.01, N–H 1.02, N–H 1.02 | H–F 1.86, N–Co 1.92 | 0.16 | 0.00 | yes |
| whole | whole | −1213.7322 | −1189.8017 | −3.154 | N–H 1.01, N–H 1.02, N–H 1.02 | H–F 1.85, N–Co 1.92 | 0.15 | 0.00 | yes |
| whole | whole | −1213.7322 | −1189.8017 | −3.154 | N–H 1.01, N–H 1.02, N–H 1.02 | H–F 1.87, N–Co 1.92 | 0.15 | 0.00 | yes |
| whole | whole | −1211.3557 | −1189.8017 | −0.777 | N–H 1.00, N–H 1.01, N–H 1.02 | H–F 2.10, N–F 2.71 | 1.15 | 0.00 | yes, though still falling |
| whole | whole | −1211.2075 | −1189.8017 | −0.629 | N–H 1.01, N–H 1.01, N–H 1.02 | H–F 1.73, N–F 2.75 | 2.04 | 0.00 | yes, though still falling |

For the most strongly bound try, NH₃, E = −1213.7323 − (−1189.8017) − (−20.7768) = −3.154 eV. The whole search took 12 minutes on a machine with 60 CPU cores.

## Result

| Molecule | PET-MAD (eV) | Closest contacts (Å) |
| --- | --- | --- |
| NH₃ | −3.15 | H–F 1.86, N–Co 1.92 |
| H₂O | −2.36 | O–Co 1.90, H–F 1.91 |
| CO | −1.61 | C–Co 1.89, O–F 2.94 |
| CO₂ | −1.15 | O–Co 1.97, C–F 2.55 |
| H₂O, split | −0.16 | H–F 0.94, O–Co 1.78 |

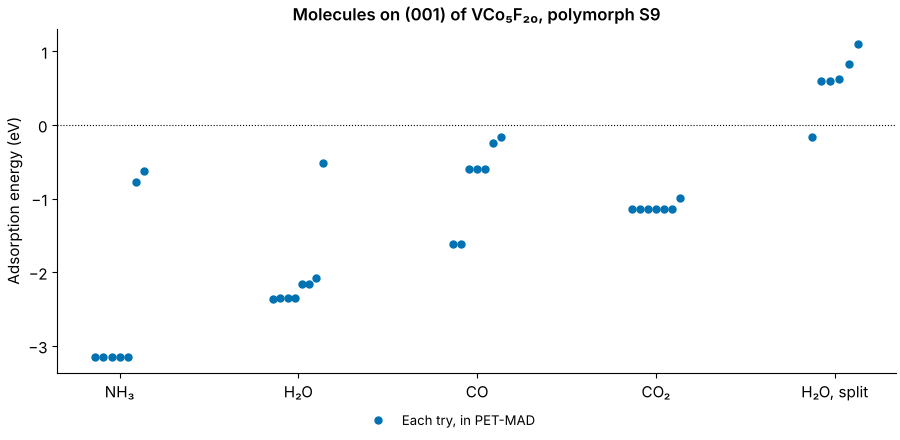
The adsorption energy at the end of each try that counts. Below zero the molecule is bound.

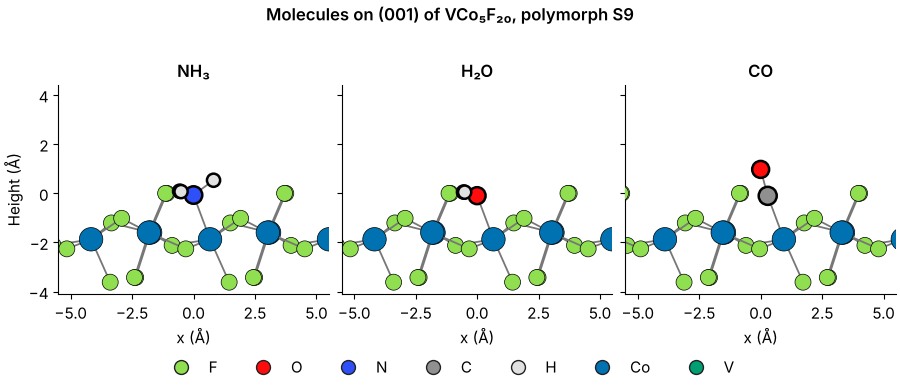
The geometries of the most strongly bound molecules in PET-MAD, seen along y, with a slice of the slab 7.2 Å deep. The molecule's atoms have heavy outlines and are drawn in front, and heights are from the face's outermost atom, which can lie outside the slice.

## Limits

These are static energies at 0 K for one molecule in each cell, with no zero-point energy or entropy. No barrier to splitting was calculated, and a search from random starts can miss the lowest site. Molecules with a spin, such as O₂, were left out, as PET-MAD has none. CO₂ was only started straight, and its lowest try stayed nearly so. Bent and bonded to the face, it might bind far more strongly. No try has a value in DFT, so these have no error bar.

## Warnings and later runs

These are from the report's output for this calculation, and apply here too.

PET-MAD usually overbinds CO₂. On other faces, DFT bound it more weakly in 95% of 257 checks, by a median of 0.15 eV, or 28%.
